# Piezoelectricity, polarisation and second harmonics: Zn3BP3O12, polymorph S1

The nominal charges in Zn3BP3O12 are Zn +2, B +3, P +5 and O -2.

## Strained cells

The point group m has no inversion centre, so a strain can polarise the crystal. The relaxed cell was strained in each of the six ways, in both senses, with the atoms held at their fractional places. Each cell gave its polarisation as a Berry phase, its stress and its forces, in r²SCAN+rVV10 in our DFT code, on a mesh of 5×4×3 k-points. Shears are engineering strains, and a positive stress is a tension. The phases are along the cell's three vectors, in cycles, and only their changes mean anything. For each cell our DFT code printed the axis, the mesh, and the electronic, ionic and total phases, and returned the stress in GPa, as xx, yy, zz, yz, xz and xy, and the forces in eV/Å:

```
strain xx +1%
b1 5×4×3 0.62285089 130.38535928 131.00821017
b2 5×4×3 -0.00000004 126.00000000 125.99999996
b3 5×4×3 -0.56556460 122.10019168 121.53462708
stress 3.0783 1.2644 1.3760 0.0000 -0.0873 0.0000
B1 -0.07650 0.04669 0.05977
B2 -0.07650 -0.04669 0.05977
O1 -0.01217 0.07750 -0.09017
O2 -0.04722 0.02895 -0.05946
O3 0.18150 -0.09771 0.01837
O4 -0.00342 -0.04009 0.03478
O5 0.17407 0.13849 -0.07377
O6 -0.17851 0.08030 0.13429
O7 -0.40553 -0.17868 0.09216
O8 0.15822 0.03905 0.09208
O9 0.16129 -0.05653 -0.07443
O10 0.21422 -0.11707 0.07945
O11 -0.26748 0.00480 -0.10493
O12 0.06171 -0.06508 0.01656
O13 -0.00342 0.04008 0.03478
O14 0.16129 0.05653 -0.07443
O15 0.18149 0.09771 0.01837
O16 -0.01216 -0.07751 -0.09018
O17 0.06171 0.06508 0.01656
O18 -0.40553 0.17868 0.09217
O19 -0.17851 -0.08030 0.13429
O20 0.21423 0.11707 0.07945
O21 -0.04722 -0.02895 -0.05946
O22 0.15822 -0.03905 0.09209
O23 -0.26748 -0.00480 -0.10494
O24 0.17407 -0.13849 -0.07378
P1 -0.00578 -0.09151 0.09555
P2 0.15750 0.16674 -0.07689
P3 -0.01325 0.04820 -0.00815
P4 -0.00578 0.09151 0.09555
P5 -0.01325 -0.04821 -0.00815
P6 0.15750 -0.16674 -0.07689
Zn1 0.06878 -0.05119 -0.01009
Zn2 -0.08275 0.00354 -0.02862
Zn3 -0.08467 0.00736 -0.09648
Zn4 0.06878 0.05119 -0.01009
Zn5 -0.08467 -0.00735 -0.09647
Zn6 -0.08275 -0.00354 -0.02862

strain xx -1%
b1 5×4×3 0.61835180 130.38535927 131.00371107
b2 5×4×3 -0.00000001 126.00000000 125.99999999
b3 5×4×3 -0.56450073 122.10019168 121.53569095
stress -3.2549 -1.3429 -1.4600 0.0000 0.0877 0.0000
B1 0.08674 -0.05863 -0.07095
B2 0.08674 0.05864 -0.07095
O1 0.00126 -0.07784 0.08537
O2 0.05865 -0.02539 0.06248
O3 -0.20281 0.10354 -0.01406
O4 -0.00759 0.03775 -0.04080
O5 -0.17033 -0.15163 0.07716
O6 0.18091 -0.08235 -0.13833
O7 0.43323 0.19509 -0.09993
O8 -0.15904 -0.04063 -0.09400
O9 -0.16578 0.06174 0.07948
O10 -0.21855 0.12353 -0.08376
O11 0.27840 -0.00226 0.11830
O12 -0.05946 0.06207 -0.01501
O13 -0.00759 -0.03775 -0.04080
O14 -0.16579 -0.06174 0.07948
O15 -0.20281 -0.10354 -0.01406
O16 0.00126 0.07784 0.08536
O17 -0.05946 -0.06207 -0.01502
O18 0.43323 -0.19509 -0.09993
O19 0.18091 0.08234 -0.13833
O20 -0.21855 -0.12354 -0.08376
O21 0.05866 0.02539 0.06248
O22 -0.15904 0.04063 -0.09400
O23 0.27840 0.00226 0.11830
O24 -0.17033 0.15163 0.07716
P1 0.00376 0.10088 -0.10986
P2 -0.18082 -0.18886 0.08261
P3 0.01697 -0.05172 0.01368
P4 0.00376 -0.10087 -0.10986
P5 0.01697 0.05173 0.01369
P6 -0.18081 0.18886 0.08261
Zn1 -0.08305 0.05615 0.01044
Zn2 0.09644 -0.00445 0.03285
Zn3 0.09107 -0.00726 0.10437
Zn4 -0.08305 -0.05616 0.01044
Zn5 0.09106 0.00726 0.10437
Zn6 0.09644 0.00446 0.03285

strain yy +1%
b1 5×4×3 0.61922496 130.38535927 131.00458424
b2 5×4×3 -0.00000006 126.00000000 125.99999994
b3 5×4×3 -0.56080042 122.10019168 121.53939126
stress 1.2619 3.5947 1.0529 0.0000 -0.0599 0.0000
B1 0.08364 -0.12912 0.01706
B2 0.08364 0.12912 0.01706
O1 -0.07040 0.12742 -0.08340
O2 0.05509 0.09437 -0.05382
O3 0.02307 -0.15683 0.05095
O4 -0.05603 -0.27659 -0.16038
O5 0.11149 0.14951 -0.08909
O6 -0.05601 -0.07387 0.02657
O7 -0.09989 -0.08076 -0.00767
O8 0.02079 0.00845 0.03168
O9 0.06495 0.15824 -0.12913
O10 0.12945 -0.15127 0.06903
O11 0.00325 -0.03004 0.02968
O12 0.16752 -0.51631 0.08205
O13 -0.05603 0.27659 -0.16038
O14 0.06495 -0.15824 -0.12914
O15 0.02306 0.15683 0.05096
O16 -0.07040 -0.12742 -0.08340
O17 0.16751 0.51632 0.08205
O18 -0.09989 0.08075 -0.00767
O19 -0.05601 0.07386 0.02658
O20 0.12946 0.15126 0.06903
O21 0.05509 -0.09437 -0.05382
O22 0.02078 -0.00845 0.03168
O23 0.00325 0.03004 0.02967
O24 0.11149 -0.14951 -0.08909
P1 -0.35239 0.30001 -0.08445
P2 0.02867 0.08213 0.14430
P3 -0.08782 -0.00229 0.00099
P4 -0.35239 -0.30001 -0.08444
P5 -0.08782 0.00228 0.00099
P6 0.02867 -0.08213 0.14430
Zn1 -0.02362 0.05089 0.10501
Zn2 0.06550 -0.07942 0.03831
Zn3 -0.00725 0.06744 0.01230
Zn4 -0.02363 -0.05088 0.10502
Zn5 -0.00725 -0.06744 0.01230
Zn6 0.06550 0.07942 0.03831

strain yy -1%
b1 5×4×3 0.62211352 130.38535927 131.00747280
b2 5×4×3 -0.00000004 126.00000000 125.99999996
b3 5×4×3 -0.56908989 122.10019168 121.53110179
stress -1.3456 -3.8124 -1.1193 0.0000 0.0606 0.0000
B1 -0.09183 0.15096 -0.02369
B2 -0.09183 -0.15096 -0.02369
O1 0.07195 -0.12966 0.08338
O2 -0.06001 -0.10192 0.06195
O3 -0.02377 0.15918 -0.05248
O4 0.06163 0.28558 0.17268
O5 -0.11813 -0.14208 0.09564
O6 0.05234 0.09047 -0.01738
O7 0.09942 0.07705 0.00982
O8 -0.01959 -0.00693 -0.02924
O9 -0.06530 -0.18197 0.13759
O10 -0.13447 0.15590 -0.07084
O11 -0.00463 0.03169 -0.02975
O12 -0.18091 0.55085 -0.08821
O13 0.06162 -0.28558 0.17268
O14 -0.06530 0.18197 0.13759
O15 -0.02377 -0.15919 -0.05249
O16 0.07195 0.12966 0.08338
O17 -0.18092 -0.55085 -0.08821
O18 0.09942 -0.07705 0.00983
O19 0.05234 -0.09047 -0.01738
O20 -0.13447 -0.15590 -0.07084
O21 -0.06001 0.10192 0.06195
O22 -0.01960 0.00693 -0.02924
O23 -0.00464 -0.03169 -0.02975
O24 -0.11813 0.14208 0.09564
P1 0.38095 -0.33367 0.09115
P2 -0.03268 -0.08089 -0.15838
P3 0.10127 0.00837 -0.00563
P4 0.38095 0.33367 0.09115
P5 0.10127 -0.00837 -0.00564
P6 -0.03268 0.08089 -0.15838
Zn1 0.02748 -0.06206 -0.11873
Zn2 -0.07272 0.08899 -0.04281
Zn3 0.00900 -0.08365 -0.01506
Zn4 0.02749 0.06206 -0.11873
Zn5 0.00900 0.08365 -0.01506
Zn6 -0.07272 -0.08899 -0.04281

strain zz +1%
b1 5×4×3 0.62019472 130.38535927 131.00555400
b2 5×4×3 -0.00000004 126.00000000 125.99999996
b3 5×4×3 -0.56818998 122.10019168 121.53200170
stress 1.3728 1.0468 3.4237 0.0000 0.2122 0.0000
B1 -0.05887 0.01531 -0.12508
B2 -0.05888 -0.01531 -0.12508
O1 -0.14116 0.16893 -0.32356
O2 0.01844 0.02424 -0.12791
O3 -0.08787 -0.12886 0.26610
O4 -0.04523 -0.12204 -0.09682
O5 0.03714 0.01947 -0.05475
O6 -0.18227 0.09380 0.29234
O7 -0.01092 0.02321 -0.05173
O8 0.15935 0.08503 0.31392
O9 0.06338 -0.04878 -0.16785
O10 0.08750 0.01014 0.07754
O11 -0.16013 -0.05139 0.08576
O12 -0.00296 -0.01400 0.00582
O13 -0.04523 0.12204 -0.09682
O14 0.06338 0.04879 -0.16785
O15 -0.08787 0.12886 0.26610
O16 -0.14116 -0.16893 -0.32357
O17 -0.00296 0.01400 0.00582
O18 -0.01091 -0.02322 -0.05173
O19 -0.18227 -0.09380 0.29234
O20 0.08750 -0.01013 0.07754
O21 0.01844 -0.02423 -0.12791
O22 0.15934 -0.08503 0.31392
O23 -0.16013 0.05139 0.08576
O24 0.03715 -0.01947 -0.05475
P1 0.29408 -0.10100 -0.01780
P2 -0.12376 -0.17958 -0.12610
P3 0.23729 0.04015 0.03746
P4 0.29407 0.10100 -0.01780
P5 0.23729 -0.04015 0.03746
P6 -0.12376 0.17958 -0.12610
Zn1 -0.06586 -0.05688 0.02534
Zn2 -0.00988 0.06079 0.01968
Zn3 -0.00827 -0.08904 -0.03234
Zn4 -0.06586 0.05688 0.02534
Zn5 -0.00827 0.08904 -0.03233
Zn6 -0.00988 -0.06079 0.01968

strain zz -1%
b1 5×4×3 0.62113633 130.38535927 131.00649560
b2 5×4×3 0.00000001 126.00000000 126.00000001
b3 5×4×3 -0.56179869 122.10019168 121.53839299
stress -1.4634 -1.1256 -3.6037 0.0000 -0.2265 0.0000
B1 0.06007 -0.02177 0.15388
B2 0.06007 0.02178 0.15387
O1 0.14952 -0.18328 0.33867
O2 -0.01981 -0.02146 0.12581
O3 0.09500 0.14225 -0.28485
O4 0.05219 0.12475 0.09811
O5 -0.03750 -0.01946 0.05451
O6 0.19387 -0.10145 -0.30480
O7 0.00662 -0.02702 0.05595
O8 -0.17443 -0.09030 -0.32906
O9 -0.06299 0.05148 0.16919
O10 -0.08625 -0.01782 -0.07621
O11 0.16884 0.05897 -0.10666
O12 0.00554 0.01024 -0.00388
O13 0.05218 -0.12475 0.09811
O14 -0.06299 -0.05148 0.16919
O15 0.09500 -0.14225 -0.28485
O16 0.14952 0.18328 0.33867
O17 0.00554 -0.01024 -0.00388
O18 0.00662 0.02702 0.05596
O19 0.19387 0.10144 -0.30479
O20 -0.08625 0.01782 -0.07621
O21 -0.01980 0.02147 0.12581
O22 -0.17444 0.09030 -0.32907
O23 0.16884 -0.05897 -0.10667
O24 -0.03750 0.01946 0.05451
P1 -0.31510 0.11212 0.02448
P2 0.13422 0.19338 0.13890
P3 -0.25924 -0.04311 -0.04317
P4 -0.31510 -0.11212 0.02448
P5 -0.25924 0.04311 -0.04317
P6 0.13422 -0.19338 0.13890
Zn1 0.07082 0.06369 -0.02254
Zn2 0.00936 -0.06611 -0.02132
Zn3 0.00927 0.09589 0.03301
Zn4 0.07082 -0.06369 -0.02255
Zn5 0.00927 -0.09589 0.03301
Zn6 0.00936 0.06611 -0.02132

strain yz +2%
b1 5×4×3 0.62609763 130.38535927 131.01145690
b2 5×4×3 -0.01081168 126.00000000 125.98918832
b3 5×4×3 -0.56493108 122.10019168 121.53526060
stress -0.0427 -0.0612 -0.0800 2.8176 0.0052 -0.2307
B1 -0.03667 -0.01251 0.01987
B2 0.03425 -0.01588 -0.02260
O1 0.21145 -0.26522 0.41847
O2 -0.14362 -0.20842 0.10467
O3 0.20934 0.19330 -0.37314
O4 -0.10929 -0.34964 -0.31203
O5 -0.13453 -0.21408 0.08792
O6 -0.15208 0.11378 0.22887
O7 0.07899 -0.00076 0.01037
O8 0.15991 0.18234 0.25953
O9 0.17483 -0.33173 -0.05713
O10 -0.19636 0.15603 -0.05377
O11 -0.00328 0.06040 -0.15036
O12 -0.03499 0.17388 -0.10220
O13 0.12255 -0.38338 0.33656
O14 -0.18270 -0.33506 0.08072
O15 -0.19679 0.18564 0.35101
O16 -0.19861 -0.24987 -0.39120
O17 0.03465 0.17368 0.10735
O18 -0.08177 0.00896 0.00300
O19 0.16185 0.10687 -0.23817
O20 0.18935 0.15721 0.05738
O21 0.13567 -0.19469 -0.09794
O22 -0.17093 0.18091 -0.26661
O23 0.00165 0.05571 0.14416
O24 0.13042 -0.21019 -0.08900
P1 0.34566 -0.17616 -0.21420
P2 -0.59784 0.28160 -0.44620
P3 0.58507 0.05157 0.07236
P4 -0.34953 -0.18555 0.23134
P5 -0.59650 0.05293 -0.09326
P6 0.59960 0.26194 0.42122
Zn1 0.00746 0.24720 -0.11803
Zn2 -0.14974 0.10207 0.08030
Zn3 0.10985 0.02458 -0.17987
Zn4 0.00493 0.24160 0.10283
Zn5 -0.11017 0.01304 0.17492
Zn6 0.14793 0.10790 -0.08708

strain yz -2%
b1 5×4×3 0.61528597 130.38535927 131.00064525
b2 5×4×3 0.01081160 126.00000000 126.01081160
b3 5×4×3 -0.56493107 122.10019168 121.53526061
stress -0.0427 -0.0612 -0.0800 -2.8176 0.0052 0.2307
B1 0.03426 0.01588 -0.02260
B2 -0.03667 0.01251 0.01987
O1 -0.19861 0.24987 -0.39120
O2 0.13567 0.19470 -0.09795
O3 -0.19679 -0.18564 0.35101
O4 0.12256 0.38338 0.33656
O5 0.13042 0.21019 -0.08900
O6 0.16185 -0.10687 -0.23817
O7 -0.08177 -0.00896 0.00299
O8 -0.17093 -0.18092 -0.26661
O9 -0.18270 0.33507 0.08073
O10 0.18934 -0.15721 0.05738
O11 0.00165 -0.05571 0.14416
O12 0.03466 -0.17368 0.10735
O13 -0.10930 0.34964 -0.31203
O14 0.17482 0.33173 -0.05714
O15 0.20934 -0.19330 -0.37314
O16 0.21145 0.26522 0.41847
O17 -0.03499 -0.17388 -0.10220
O18 0.07899 0.00076 0.01037
O19 -0.15208 -0.11378 0.22887
O20 -0.19636 -0.15603 -0.05377
O21 -0.14362 0.20843 0.10467
O22 0.15991 -0.18234 0.25953
O23 -0.00328 -0.06040 -0.15036
O24 -0.13453 0.21408 0.08792
P1 -0.34952 0.18555 0.23134
P2 0.59961 -0.26194 0.42122
P3 -0.59650 -0.05293 -0.09326
P4 0.34566 0.17615 -0.21419
P5 0.58507 -0.05157 0.07235
P6 -0.59784 -0.28160 -0.44620
Zn1 0.00492 -0.24161 0.10283
Zn2 0.14793 -0.10790 -0.08708
Zn3 -0.11017 -0.01304 0.17493
Zn4 0.00745 -0.24720 -0.11803
Zn5 0.10985 -0.02458 -0.17987
Zn6 -0.14974 -0.10206 0.08030

strain xz +2%
b1 5×4×3 0.62003624 130.38535927 131.00539551
b2 5×4×3 -0.00000004 126.00000000 125.99999996
b3 5×4×3 -0.56577674 122.10019168 121.53441494
stress -0.2461 -0.1615 0.3396 0.0000 3.2505 0.0000
B1 0.15317 0.01648 -0.16395
B2 0.15317 -0.01648 -0.16395
O1 -0.24860 0.19095 -0.37316
O2 -0.18621 -0.14599 0.02746
O3 0.12156 0.15989 -0.12274
O4 -0.02262 -0.11621 -0.16112
O5 -0.19041 -0.14198 0.16616
O6 0.38285 -0.18182 -0.51047
O7 0.18403 0.06765 -0.11732
O8 0.29071 0.13574 0.40399
O9 -0.21634 0.17150 0.17044
O10 0.19073 -0.12827 0.20807
O11 -0.21459 -0.00452 -0.39907
O12 0.06061 -0.08647 0.05164
O13 -0.02263 0.11621 -0.16112
O14 -0.21634 -0.17150 0.17044
O15 0.12155 -0.15989 -0.12275
O16 -0.24860 -0.19095 -0.37316
O17 0.06061 0.08647 0.05164
O18 0.18403 -0.06765 -0.11732
O19 0.38285 0.18181 -0.51047
O20 0.19074 0.12827 0.20807
O21 -0.18620 0.14599 0.02745
O22 0.29070 -0.13574 0.40399
O23 -0.21459 0.00452 -0.39908
O24 -0.19041 0.14198 0.16616
P1 0.16068 0.35765 0.58005
P2 -0.15504 -0.49823 -0.26521
P3 -0.09727 0.52708 0.62529
P4 0.16068 -0.35765 0.58005
P5 -0.09727 -0.52708 0.62529
P6 -0.15503 0.49823 -0.26521
Zn1 -0.01874 0.00040 -0.10983
Zn2 -0.03296 -0.06251 0.02751
Zn3 -0.16157 0.07461 -0.03771
Zn4 -0.01873 -0.00040 -0.10983
Zn5 -0.16157 -0.07461 -0.03771
Zn6 -0.03297 0.06251 0.02751

strain xz -2%
b1 5×4×3 0.62127010 130.38535928 131.00662939
b2 5×4×3 -0.00000004 126.00000000 125.99999996
b3 5×4×3 -0.56424634 122.10019168 121.53594534
stress 0.1032 0.0798 -0.5380 0.0000 -3.2713 0.0000
B1 -0.14558 -0.02514 0.15355
B2 -0.14558 0.02514 0.15355
O1 0.25136 -0.20482 0.39147
O2 0.18183 0.14727 -0.02054
O3 -0.11650 -0.14239 0.10873
O4 0.02474 0.11382 0.15752
O5 0.18255 0.13681 -0.16007
O6 -0.35691 0.16694 0.47418
O7 -0.17943 -0.06662 0.11917
O8 -0.30951 -0.14676 -0.43313
O9 0.20369 -0.15630 -0.16594
O10 -0.20124 0.13031 -0.21552
O11 0.25751 0.00151 0.42879
O12 -0.05803 0.08516 -0.04887
O13 0.02474 -0.11382 0.15752
O14 0.20370 0.15630 -0.16594
O15 -0.11650 0.14239 0.10873
O16 0.25136 0.20482 0.39147
O17 -0.05804 -0.08517 -0.04887
O18 -0.17942 0.06662 0.11917
O19 -0.35691 -0.16693 0.47418
O20 -0.20124 -0.13031 -0.21553
O21 0.18183 -0.14726 -0.02054
O22 -0.30951 0.14676 -0.43313
O23 0.25751 -0.00151 0.42879
O24 0.18255 -0.13681 -0.16007
P1 -0.21049 -0.33980 -0.59695
P2 0.17319 0.49788 0.28212
P3 0.07147 -0.52578 -0.61598
P4 -0.21049 0.33980 -0.59694
P5 0.07147 0.52577 -0.61598
P6 0.17319 -0.49787 0.28212
Zn1 0.02274 0.00409 0.11394
Zn2 0.03511 0.06090 -0.02315
Zn3 0.17349 -0.06874 0.05070
Zn4 0.02274 -0.00409 0.11394
Zn5 0.17349 0.06874 0.05070
Zn6 0.03511 -0.06090 -0.02315

strain xy +2%
b1 5×4×3 0.61802125 130.38535927 131.00338052
b2 5×4×3 0.00540756 126.00000000 126.00540756
b3 5×4×3 -0.56493085 122.10019168 121.53526083
stress -0.0646 -0.0928 -0.0388 -0.2306 0.0061 3.0336
B1 0.05366 0.13973 0.00624
B2 -0.06032 0.14849 -0.01530
O1 0.19039 -0.20107 0.19494
O2 0.10770 0.11359 -0.09368
O3 -0.24455 0.04251 0.15943
O4 -0.13680 -0.15922 -0.10168
O5 0.36490 0.31189 -0.12847
O6 0.19373 -0.16289 -0.16920
O7 -0.39631 -0.28606 0.05204
O8 0.12278 0.12169 0.13562
O9 -0.11556 0.24366 0.14742
O10 -0.34444 0.33490 -0.16472
O11 -0.03259 -0.06828 0.00419
O12 -0.22639 0.37980 -0.03892
O13 0.14149 -0.16922 0.10605
O14 0.10514 0.23172 -0.13389
O15 0.23568 0.02551 -0.16348
O16 -0.18686 -0.18946 -0.18824
O17 0.22095 0.35976 0.03718
O18 0.43484 -0.30487 -0.05721
O19 -0.18396 -0.15881 0.16116
O20 0.31596 0.31047 0.15345
O21 -0.11239 0.12198 0.10732
O22 -0.12542 0.12060 -0.13845
O23 0.03453 -0.06810 0.00010
O24 -0.39232 0.34109 0.14372
P1 -0.11003 -0.65101 0.30698
P2 0.42185 -0.02434 -0.47296
P3 0.10854 -0.23109 0.55480
P4 0.14861 -0.64504 -0.30770
P5 -0.07657 -0.22307 -0.55150
P6 -0.44339 0.01358 0.46244
Zn1 -0.06480 -0.08484 0.04220
Zn2 -0.03401 0.16582 -0.09481
Zn3 -0.00958 0.02021 0.06605
Zn4 0.06038 -0.09065 -0.04658
Zn5 0.00904 0.01963 -0.06594
Zn6 0.02613 0.15139 0.09144

strain xy -2%
b1 5×4×3 0.62342882 130.38535929 131.00878811
b2 5×4×3 -0.00540763 126.00000000 125.99459237
b3 5×4×3 -0.56493087 122.10019168 121.53526081
stress -0.0646 -0.0928 -0.0388 0.2306 0.0061 -3.0336
B1 -0.06031 -0.14849 -0.01530
B2 0.05366 -0.13973 0.00624
O1 -0.18686 0.18945 -0.18824
O2 -0.11240 -0.12198 0.10732
O3 0.23568 -0.02551 -0.16348
O4 0.14149 0.16923 0.10605
O5 -0.39232 -0.34109 0.14372
O6 -0.18397 0.15881 0.16116
O7 0.43484 0.30488 -0.05721
O8 -0.12542 -0.12060 -0.13845
O9 0.10514 -0.23172 -0.13388
O10 0.31596 -0.31046 0.15345
O11 0.03453 0.06810 0.00010
O12 0.22095 -0.35976 0.03718
O13 -0.13680 0.15922 -0.10168
O14 -0.11556 -0.24365 0.14742
O15 -0.24454 -0.04250 0.15943
O16 0.19039 0.20107 0.19494
O17 -0.22639 -0.37980 -0.03893
O18 -0.39631 0.28605 0.05204
O19 0.19374 0.16289 -0.16920
O20 -0.34443 -0.33491 -0.16472
O21 0.10769 -0.11359 -0.09367
O22 0.12278 -0.12169 0.13562
O23 -0.03260 0.06828 0.00418
O24 0.36491 -0.31189 -0.12847
P1 0.14861 0.64504 -0.30771
P2 -0.44339 -0.01358 0.46244
P3 -0.07657 0.22307 -0.55149
P4 -0.11003 0.65101 0.30698
P5 0.10854 0.23109 0.55480
P6 0.42185 0.02434 -0.47296
Zn1 0.06038 0.09065 -0.04658
Zn2 0.02613 -0.15139 0.09144
Zn3 0.00904 -0.01963 -0.06594
Zn4 -0.06481 0.08484 0.04220
Zn5 -0.00958 -0.02021 0.06605
Zn6 -0.03401 -0.16582 -0.09481
```

A change of one cycle is a polarisation of one electron's charge times that vector over the volume. For the strain yz the phases change by 0.01081, -0.02162, 0.00000 over 4%. Multiplying by the unstrained vectors, dividing by 422.72 Å³ and by the strain, and taking 1 e/Å² as 16.022 C/m² gives 0.000, -0.143, 0.000 C/m² along x, y and z. Here and below a 3×6 matrix has the polarisation along x, y and z as rows and the strains xx, yy, zz, yz, xz and xy as columns. With the atoms held, and averaged over the symmetry, the piezoelectric tensor e in C/m² is:

```
-0.064   0.066  -0.008   0.000   0.006   0.000
 0.000   0.000   0.000  -0.143   0.000   0.072
 0.017  -0.134   0.103   0.000   0.012   0.000
```

Real atoms don't stay put. The strain's forces on them, Λ, shift them by Φ⁻¹Λ, where Φ is the force constants, and the Born charges turn those shifts into a polarisation. The shifts, in Å for a strain of 1, are the following for one atom of each site, along x, y and z:

| Site | xx | yy | zz | yz | xz | xy |
| --- | --- | --- | --- | --- | --- | --- |
| B1 | -0.34 0.00 0.54 | 0.09 0.31 -0.64 | -0.46 -0.86 0.02 | -0.37 -0.27 -0.10 | 0.12 -0.37 -0.27 | -0.02 0.47 0.18 |
| O1 | 0.84 2.35 -0.69 | 0.46 1.47 -0.35 | 0.39 1.03 -1.89 | 0.04 -1.26 0.37 | -0.12 0.64 -1.61 | 1.24 -0.32 -0.43 |
| O2 | -1.10 0.35 0.11 | -0.53 0.52 -0.37 | -0.28 -0.42 -0.77 | -0.30 -0.74 -0.21 | -0.11 -0.23 -0.96 | -0.40 0.13 0.19 |
| O3 | 0.68 -0.73 1.02 | -0.25 -0.74 -0.68 | 0.31 -1.18 1.61 | -0.25 -0.20 -0.48 | 0.05 0.22 0.06 | -0.37 0.73 0.10 |
| O4 | 0.15 -0.66 1.04 | 0.48 -3.57 2.26 | 0.93 -0.50 0.92 | 0.40 -0.58 -0.33 | 0.33 -0.23 1.20 | -0.19 -0.66 0.30 |
| O5 | 0.56 0.42 -0.34 | -0.10 0.02 -0.89 | -0.13 -0.74 -0.65 | -0.22 -0.14 -0.02 | -0.40 -0.05 1.04 | 0.52 0.31 -0.22 |
| O6 | -2.87 -1.17 -1.35 | -0.92 -0.81 -0.34 | -1.08 -1.46 -0.09 | -0.27 0.38 -0.20 | -0.59 0.34 -2.46 | -0.05 -0.87 0.82 |
| O7 | -0.32 0.59 1.30 | 0.28 0.11 -1.01 | 0.45 -0.91 -1.03 | -0.48 0.12 -0.08 | 0.97 -0.08 0.34 | -0.06 -1.43 -0.76 |
| O8 | 2.83 -0.49 -0.13 | 0.44 -0.55 1.40 | 1.23 -2.22 1.38 | -0.55 0.80 0.18 | 1.97 -0.64 0.99 | -0.40 0.40 -0.09 |
| O9 | 0.49 -0.14 -0.56 | 0.58 1.60 -0.74 | 0.28 -0.87 -1.29 | -0.61 -0.65 0.03 | 0.03 -0.11 0.36 | 0.59 0.45 0.37 |
| O10 | 1.25 1.03 0.55 | 0.37 -0.05 0.47 | 0.36 0.09 0.17 | 0.00 0.41 -0.26 | -0.36 0.32 0.39 | -0.76 0.34 0.05 |
| O11 | -1.65 1.00 0.75 | -0.36 0.07 -0.68 | -1.38 -0.14 1.16 | -0.22 0.36 -0.23 | 0.35 -1.09 -0.40 | -0.03 -0.19 0.14 |
| O12 | 0.40 0.47 -0.23 | -1.08 -1.66 -0.64 | -0.54 -0.06 1.40 | -0.10 -0.14 -1.73 | 0.92 0.05 1.59 | -0.73 0.59 0.97 |
| P1 | 0.00 0.56 0.38 | -0.52 -0.26 -0.62 | -0.22 -0.08 0.86 | 0.03 -0.04 -0.38 | 0.16 -0.31 0.78 | -0.11 0.22 0.23 |
| P2 | 0.65 0.30 0.17 | 0.51 1.25 0.66 | 0.78 -0.95 -0.07 | -0.63 0.05 0.17 | 0.76 -0.39 0.61 | 0.09 -0.37 -0.35 |
| P3 | -0.67 -0.66 -0.49 | -0.37 -0.48 -0.23 | -0.06 -0.84 -0.78 | -0.15 -0.24 -0.23 | -0.32 0.08 -1.23 | -0.70 -0.29 0.40 |
| Zn1 | 1.45 -1.50 -0.39 | -0.35 0.33 0.31 | -0.63 -1.24 -0.70 | -0.08 0.99 -0.46 | -0.99 -0.33 -1.29 | -0.37 -0.69 0.07 |
| Zn2 | -1.13 -0.69 -0.54 | 1.35 -0.29 1.85 | 1.19 0.81 0.44 | -0.18 0.91 1.38 | -0.31 -1.19 1.18 | 0.10 1.06 -1.00 |
| Zn3 | -1.22 -0.08 -1.15 | -0.08 0.69 0.23 | -1.16 -1.49 -0.67 | 0.85 0.24 -1.18 | -2.47 0.36 -0.33 | 0.53 0.12 0.98 |

They add this to e, in C/m²:

```
-0.418   0.025  -0.097   0.000  -0.810   0.000
 0.000   0.000   0.000   0.472   0.000   0.014
-0.414   0.459  -0.278   0.000  -0.082   0.000
```

So the whole tensor is:

```
-0.482   0.090  -0.105   0.000  -0.804   0.000
 0.000   0.000   0.000   0.329   0.000   0.086
-0.397   0.325  -0.175   0.000  -0.070   0.000
```

Its largest entry has a size of 0.80 ± 0.02 C/m². Worked out again, it changes by 0.011 with every frequency raised by 0.18%, as the tests moved the first frozen mode, with its noise added in quadrature. With the field's response in HSE06 instead it is 0.80 C/m², which the error bar leaves out.

The same shifts lower the elastic constants by ΛᵀΦ⁻¹Λ/V, from a mean of 346.1 GPa for C₁₁, C₂₂ and C₃₃ with the atoms held to 127.0. At zero field, in GPa, they are:

```
 91.8   68.7   46.0    0.0  -21.9    0.0
 68.7  150.4   60.9    0.0   -3.4    0.0
 46.0   60.9  138.7    0.0   -3.5    0.0
  0.0    0.0    0.0   38.3    0.0    2.3
-21.9   -3.4   -3.5    0.0   30.8    0.0
  0.0    0.0    0.0    2.3    0.0   46.9
```

The response to a stress is d = e C⁻¹, in pC/N:

```
-22.99    9.50    1.66    0.00  -41.20    0.00
  0.00    0.00    0.00    8.52    0.00    1.42
-12.15    7.86   -0.94    0.00  -10.13    0.00
```

Over all directions, the largest longitudinal coefficient, the charge on two faces for a force across them, is 37.1 ± 2.3 pC/N, along (-0.90, -0.01, -0.44). Worked out again, it changes by 2.22 with every frequency raised by 0.18%, as the tests moved the first frozen mode, with its noise added in quadrature; by 0.01 with the Born charges raised by the program's estimate of their error. In quadrature those give 2.22. With the field's response in HSE06 instead it is 37.2 pC/N, which the error bar leaves out. The strained cells' mesh, cutoff and step weren't tested, and aren't in these error bars. In Kelvin's form, which doubles the shear constants, the lowest eigenvalue of the elastic constants is 28.1 GPa.

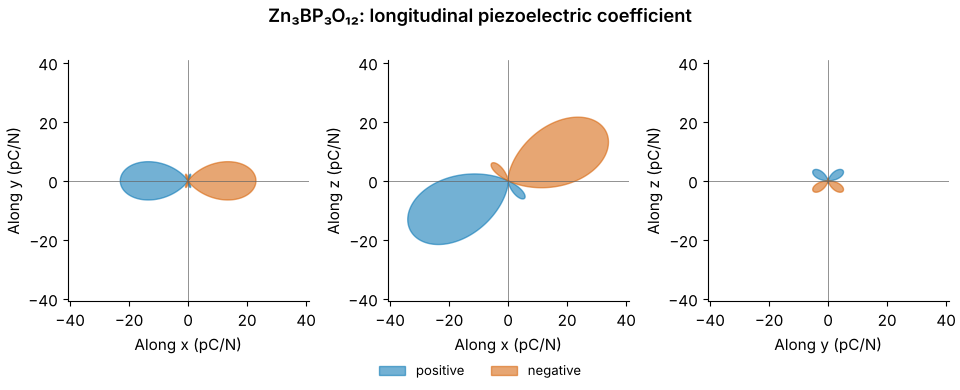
The longitudinal piezoelectric coefficient of polymorph S1 of Zn3BP3O12 in the three Cartesian planes. The distance from the centre is its size along that direction, and the colour its sign. A plane that looks empty has almost none.

## Polarisation

The point group m is polar. A polarisation has a meaning only against a non-polar reference, and the nearest centrosymmetric arrangement that was found in this cell needs an atom to move by 1.22 Å, so none is given.

## Second harmonics

Third-order perturbation theory in r²SCAN gives the electrons' static second-order susceptibility, half of which is the second-harmonic tensor. In pm/V, with the harmonic's polarisation as rows and the pump's pairs xx, yy, zz, yz, xz and xy as columns, it returned the susceptibility:

```
 1.1794  -0.5410  -0.4706   0.0000   0.3584   0.0000
 0.0000   0.0000   0.0000   0.4572   0.0000  -0.5410
 0.3584   0.4572  -0.1395   0.0000  -0.4706   0.0000
```

Halved and averaged over the symmetry, that is:

```
 0.590  -0.270  -0.235   0.000   0.179   0.000
 0.000   0.000   0.000   0.229   0.000  -0.270
 0.179   0.229  -0.070   0.000  -0.235   0.000
```

The largest static second-harmonic coefficient is d₁₁ = 0.5897 ± 0.0001 pm/V, and the root mean square for a powder is 0.354. That error bar is the program's own estimate, and leaves out the cutoff and the relaxation's tolerance, which can matter more. These are the limits at long wavelength. The indices' dispersion, which decides whether the phases can be matched, isn't included.

The error bars are numerical, and rounded up. They leave out the functional's own error, which is usually the larger, and all effects of temperature.

These are this log's own runs. The modes and the unstrained crystal's tensors are from those of the earlier logs, whose wall times name their builds.

```
Our DFT code, r²SCAN+rVV10, the stress and forces of a strained cell: 38 atoms (Cc at rest), 5×4×3 k-points, 500 eV, 14 s (median of 12 runs) on one NVIDIA H100 GPU
```

## Limits

All values are at 0 K, for a single domain.
